# The vibrations of Cs7K6Rb7Tl7N9

The nominal charges in Cs7K6Rb7Tl7N9 are Cs +1, K +1, Rb +1, Tl +1 and N -3. These are the harmonic vibrations of its low states, in a learned interatomic potential.

## S1, at 0.0 meV/atom

Harmonic phonons, in a supercell of 72 atoms: the mean frequency is 4.82 THz and the highest 62.26 THz.
At the few wave vectors tested for instability, no mode lies below 0.3i THz.
The zero-point energy is 29.9 meV/atom. The vibrational free energy is -75.0 meV/atom at 300 K and -503.0 at 900 K, with entropies of 6.43 and 9.58 k per atom.

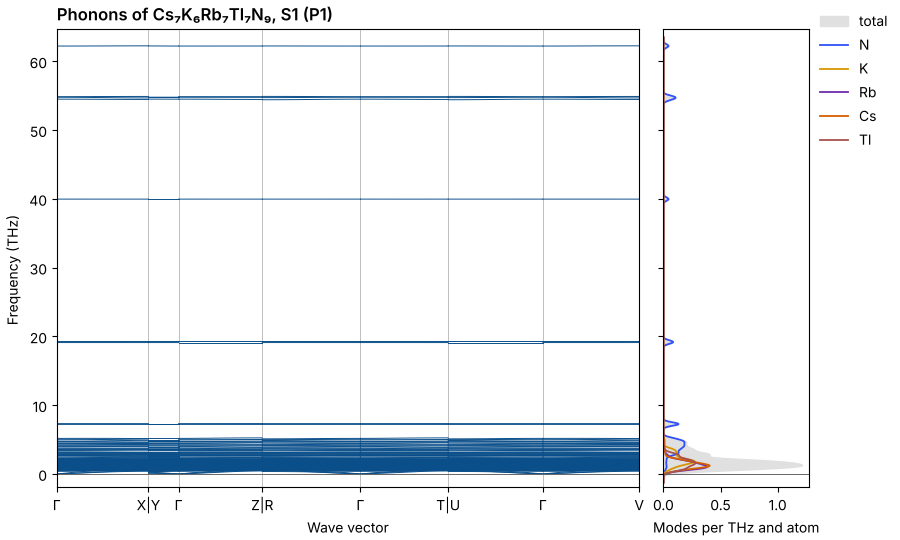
The phonon dispersion of S1, the lowest state, and its density of states by element, from finite displacements in a supercell of 288 atoms in the learned potential, with no splitting of longitudinal and transverse optical modes at Γ. No branch is imaginary. The top tenth of the frequency range, which ends near 62.3 THz, is 100% N by kinetic energy, and the lowest 15% of the modes are 35% Rb, 28% Cs and 26% Tl.

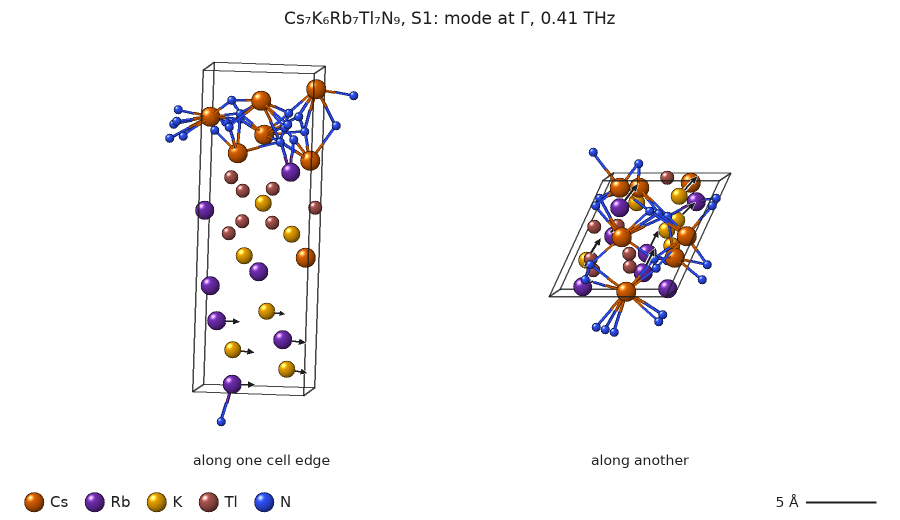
The lowest optical mode at Γ, in S1: 0.41 THz (14 cm⁻¹). By kinetic energy it is 58% Rb, 25% K and 13% Tl. The arrows give the atoms' displacements, much enlarged and seen along two edges of the cell. Those under 15% of the largest are left out.

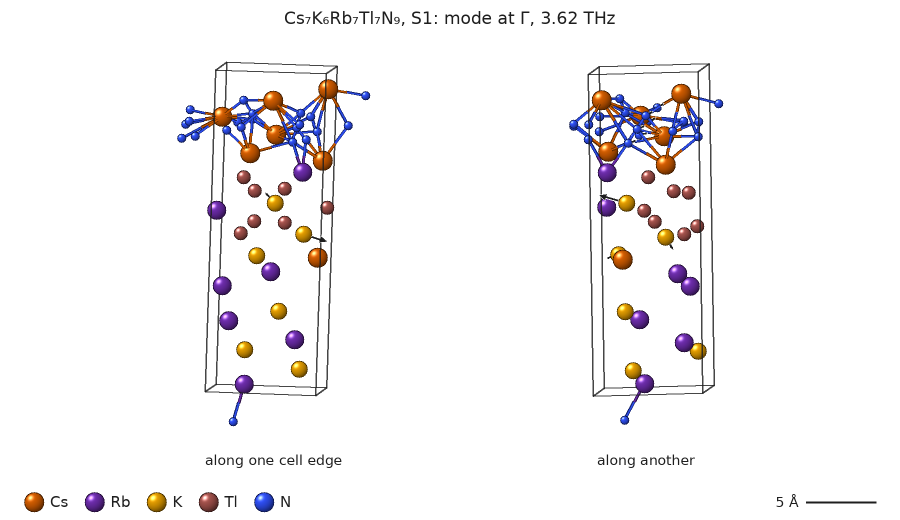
The mode at Γ in which K carries most of the motion, in S1: 3.62 THz (121 cm⁻¹). By kinetic energy it is 87% K. The arrows give the atoms' displacements, much enlarged and seen along two edges of the cell. Those under 15% of the largest are left out.

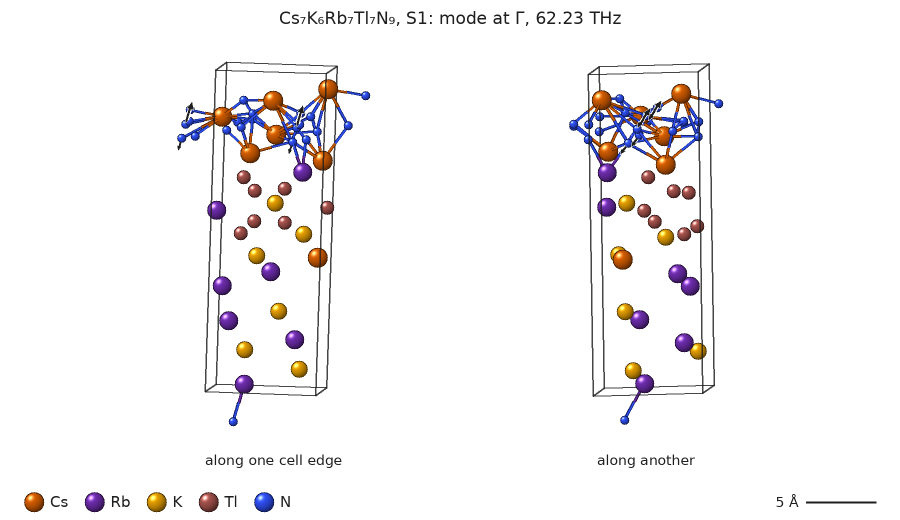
The highest mode at Γ, in S1: 62.23 THz (2076 cm⁻¹). By kinetic energy it is 100% N. The arrows give the atoms' displacements, much enlarged and seen along two edges of the cell. Those under 15% of the largest are left out.

## S117, at +2.8 meV/atom

Harmonic phonons, in a supercell of 36 atoms: the mean frequency is 4.86 THz and the highest 62.49 THz.
At the few wave vectors tested for instability, no mode lies below 0.3i THz.
The zero-point energy is 30.2 meV/atom. The vibrational free energy is -75.8 meV/atom at 300 K and -505.3 at 900 K, with entropies of 6.46 and 9.61 k per atom.

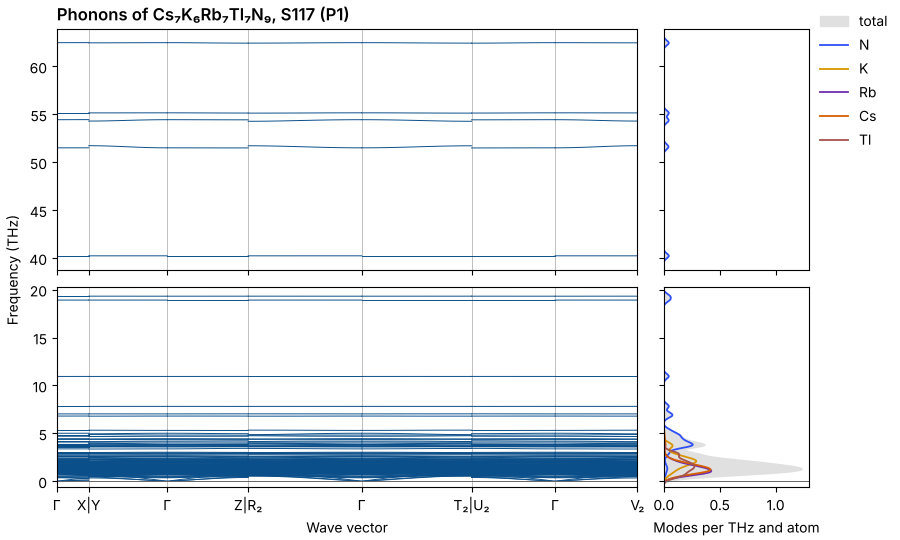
The phonon dispersion of S117, at +2.8 meV/atom, and its density of states by element, from finite displacements in a supercell of 288 atoms in the learned potential, with no splitting of longitudinal and transverse optical modes at Γ (the frequency axis is broken). No branch is imaginary. The top tenth of the frequency range, which ends near 62.5 THz, is 100% N by kinetic energy, and the lowest 15% of the modes are 36% Rb, 28% Cs and 27% Tl.

## S130, at +2.9 meV/atom

Harmonic phonons, in a supercell of 36 atoms: the mean frequency is 4.87 THz and the highest 62.47 THz.
This small supercell only interpolates most wave vectors, so imaginary modes in it are weak evidence of instability. They came out at q = (0.5, 0, 0.5), 0.30i THz (its cell is too large to follow); q = (0.5, 0, 0), 0.30i THz (its cell is too large to follow).
The zero-point energy is 30.2 meV/atom. The vibrational free energy is -75.6 meV/atom at 300 K and -504.7 at 900 K, with entropies of 6.46 and 9.60 k per atom.

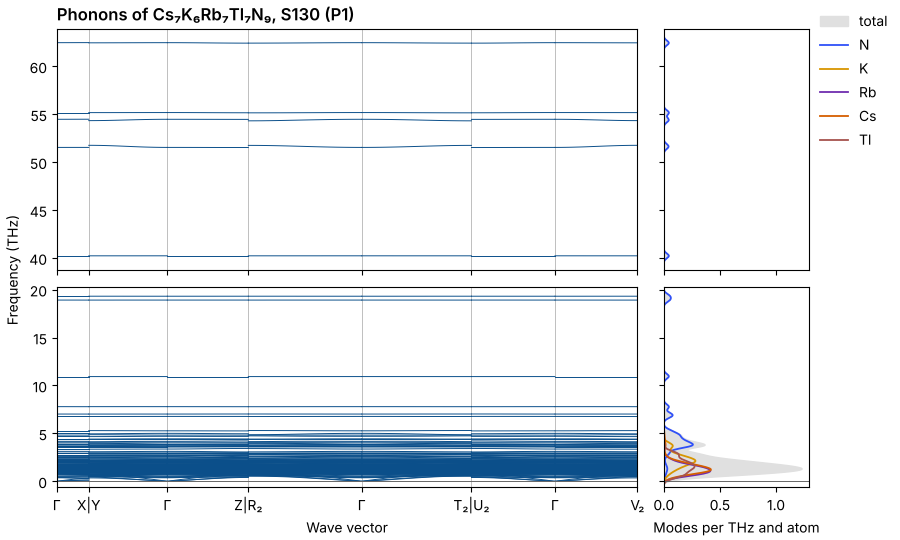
The phonon dispersion of S130, at +2.9 meV/atom, and its density of states by element, from finite displacements in a supercell of 288 atoms in the learned potential, with no splitting of longitudinal and transverse optical modes at Γ (the frequency axis is broken). No branch is imaginary. The search's smaller supercell had given 0.30i THz at q = (0.5, 0, 0.5), which this one doesn't bear out. The top tenth of the frequency range, which ends near 62.5 THz, is 100% N by kinetic energy, and the lowest 15% of the modes are 37% Rb, 28% Cs and 27% Tl.
